# The electronic properties of each polymorph of TiXeO3

The nominal charges in TiXeO3 are Ti +4, Xe +2 and O -2. A search with a learned interatomic potential found its low states, of which a few were chosen to stand for the rest. The states were relaxed in DFT (VASP 6.6.1, r²SCAN+rVV10, PAW, a cutoff of 600 eV, no spin-orbit coupling and no U), keeping their symmetry. They were picked by the potential's energies, as the lowest states of the close polymorphs and of some unlike ones, so some low states are left out. The relaxations used a coarser k-mesh than the final energies and bands. Spins started parallel, so other magnetic orders weren't tried here. A structure is given by its space group, its conventional cell in Å and degrees, and one atom of each site, with its Wyckoff position and fractional coordinates. Wave vectors and meshes refer to the primitive cell that was calculated, which isn't always the one printed. An atom's neighbours are those within 1.2 times the distance of its nearest, with each distance scaled by the two atoms' covalent radii, and any within the sum of those radii.

The states, with their space group (at a looser tolerance than in the listed structures), their energy in meV per atom above the lowest in DFT and in the learned potential, their volume in Å³/atom, and their r²SCAN+rVV10 gap in eV:
S83 (an ordered state), P1: 0.0, +3.1, 22.43, 2.32, spin-polarised
S3 (an ordered state), P1: +0.1, +1.1, 22.89, 2.26, spin-polarised
S1 (an ordered state), P1: +0.2, 0.0, 22.84, 2.26, spin-polarised
S2 (an ordered state), P1: +0.2, 0.0, 22.78, 2.21, spin-polarised
S7 (an ordered state), P1: +0.6, +1.4, 22.86, 2.23, spin-polarised
S8 (an ordered state), P1: +0.8, +1.5, 22.72, 2.23, spin-polarised
S5 (an ordered state), P1: +1.0, +1.3, 22.88, 2.20, spin-polarised
S133 (an ordered state), P1: +1.1, +4.0, 22.76, 2.28, spin-polarised
S6 (an ordered state), P1: +1.2, +1.4, 22.89, 2.27, spin-polarised
S4 (an ordered state), P1: +1.3, +1.2, 22.83, 2.23, spin-polarised
S18 (an ordered state), P1: +2.2, +1.8, 23.34, 2.16, spin-polarised
S15 (an ordered state), P1: +2.3, +1.7, 23.43, 2.26, spin-polarised
S27 (an ordered state), P1: +2.9, +2.0, 23.48, 2.21, spin-polarised
S36 (an ordered state), P1: +3.7, +2.1, 23.69, 2.15, spin-polarised
S326 (an ordered state), P1: +10.0, +7.5, 25.26, 2.22, spin-polarised

The polymorphs in DFT, with the static energy of the lowest state calculated for each, in meV per atom above the lowest of all and then against the competing mixture:
S83: 0.0, +60.4
S3: +0.1, +60.5
S1: +0.2, +60.6
S2: +0.2, +60.7
S7: +0.6, +61.0
S8: +0.8, +61.2
S5: +1.0, +61.4
S133: +1.1, +61.5
S6: +1.2, +61.7
S4: +1.3, +61.8
S18: +2.2, +62.7
S15: +2.3, +62.7
S27: +2.9, +63.4
S36: +3.7, +64.2
S326: +10.0, +70.4
Of the potential's leading polymorphs, S89 and S73 have no DFT result.
In static DFT TiXeO3 lies 60.4 meV/atom above Xe, TiO2 and O2, which are DFT's lowest mixture of the solids that the potential put in a mixture at any temperature. With the potential's free energies shifted by DFT, the lowest polymorph with DFT and its free energy above the products in meV per atom are S7 at +63.3 at 100 K, S7 at +110.4 at 300 K, S326 at +152.3 at 450 K, S326 at +190.7 at 600 K and S326 at +267.4 at 900 K. On that basis, at 100 K TiXeO3 is unstable, and would split into TiO2, Xe and O2 gas; at 300, 450, 600 and 900 K it is unstable, and would split into TiO2, O2 gas and Xe gas.

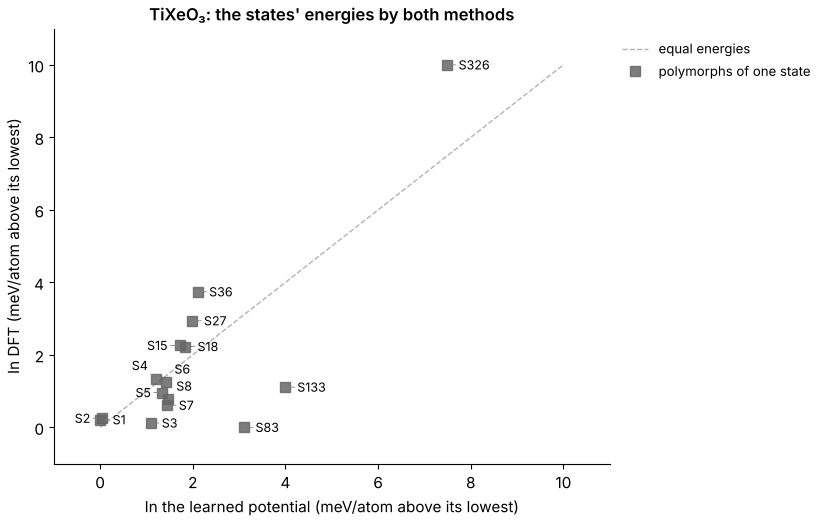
The static energies of the 15 states relaxed in r²SCAN+rVV10 against the learned potential's, by polymorph. DFT puts S83 lowest, and the potential's lowest of these, S1, 0.2 meV/atom above it. After a common shift the two differ by 1.4 meV/atom, as a root mean square.

## Each polymorph's properties

The polymorphs' properties are for static structures, with no thermal expansion and no shift of the gap by vibrations.

Polymorph S83, which is taken as one ordered structure:
volume: 22.43 Å³/atom
r²SCAN+rVV10 gap: 2.321 eV
r²SCAN+rVV10 direct gap: 2.364 eV
net moment: 0.200 μB/atom
mean inverse hole mass: 0.04 per electron mass
mean inverse electron mass: 0.54 per electron mass

Polymorph S3, which is taken as one ordered structure:
volume: 22.89 Å³/atom
r²SCAN+rVV10 gap: 2.257 eV
r²SCAN+rVV10 direct gap: 2.259 eV
net moment: 0.200 μB/atom
mean inverse hole mass: 0.05 per electron mass
mean inverse electron mass: 0.54 per electron mass

Polymorph S1, which is taken as one ordered structure:
volume: 22.84 Å³/atom
r²SCAN+rVV10 gap: 2.259 eV
r²SCAN+rVV10 direct gap: 2.269 eV
net moment: 0.200 μB/atom
mean inverse hole mass: 0.04 per electron mass
mean inverse electron mass: 0.54 per electron mass

Polymorph S2, which is taken as one ordered structure:
volume: 22.78 Å³/atom
r²SCAN+rVV10 gap: 2.214 eV
r²SCAN+rVV10 direct gap: 2.227 eV
net moment: 0.200 μB/atom
mean inverse hole mass: 0.05 per electron mass
mean inverse electron mass: 0.54 per electron mass

Polymorph S7, which is taken as one ordered structure:
volume: 22.86 Å³/atom
r²SCAN+rVV10 gap: 2.232 eV
r²SCAN+rVV10 direct gap: 2.232 eV
net moment: 0.200 μB/atom
mean inverse hole mass: 0.03 per electron mass
mean inverse electron mass: 0.54 per electron mass

Polymorph S8, which is taken as one ordered structure:
volume: 22.72 Å³/atom
r²SCAN+rVV10 gap: 2.229 eV
r²SCAN+rVV10 direct gap: 2.239 eV
net moment: 0.200 μB/atom
mean inverse hole mass: 0.02 per electron mass
mean inverse electron mass: 0.53 per electron mass

Polymorph S5, which is taken as one ordered structure:
volume: 22.88 Å³/atom
r²SCAN+rVV10 gap: 2.201 eV
r²SCAN+rVV10 direct gap: 2.213 eV
net moment: 0.200 μB/atom
mean inverse hole mass: 0.04 per electron mass
mean inverse electron mass: 0.55 per electron mass

Polymorph S133, which is taken as one ordered structure:
volume: 22.76 Å³/atom
r²SCAN+rVV10 gap: 2.280 eV
r²SCAN+rVV10 direct gap: 2.283 eV
net moment: 0.200 μB/atom
mean inverse hole mass: 0.00 per electron mass
mean inverse electron mass: 0.40 per electron mass

Polymorph S6, which is taken as one ordered structure:
volume: 22.89 Å³/atom
r²SCAN+rVV10 gap: 2.268 eV
r²SCAN+rVV10 direct gap: 2.270 eV
net moment: 0.200 μB/atom
mean inverse hole mass: 0.00 per electron mass
mean inverse electron mass: 0.55 per electron mass

Polymorph S4, which is taken as one ordered structure:
volume: 22.83 Å³/atom
r²SCAN+rVV10 gap: 2.234 eV
r²SCAN+rVV10 direct gap: 2.243 eV
net moment: 0.200 μB/atom
mean inverse hole mass: 0.02 per electron mass
mean inverse electron mass: 0.54 per electron mass

Polymorph S18, which is taken as one ordered structure:
volume: 23.34 Å³/atom
r²SCAN+rVV10 gap: 2.158 eV
r²SCAN+rVV10 direct gap: 2.158 eV
net moment: 0.200 μB/atom
mean inverse hole mass: 0.01 per electron mass
mean inverse electron mass: 0.54 per electron mass

Polymorph S15, which is taken as one ordered structure:
volume: 23.43 Å³/atom
r²SCAN+rVV10 gap: 2.264 eV
r²SCAN+rVV10 direct gap: 2.264 eV
net moment: 0.200 μB/atom
mean inverse hole mass: 0.04 per electron mass
mean inverse electron mass: 0.54 per electron mass

Polymorph S27, which is taken as one ordered structure:
volume: 23.48 Å³/atom
r²SCAN+rVV10 gap: 2.205 eV
r²SCAN+rVV10 direct gap: 2.207 eV
net moment: 0.200 μB/atom
mean inverse hole mass: 0.01 per electron mass
mean inverse electron mass: 0.54 per electron mass

Polymorph S36, which is taken as one ordered structure:
volume: 23.69 Å³/atom
r²SCAN+rVV10 gap: 2.150 eV
r²SCAN+rVV10 direct gap: 2.155 eV
net moment: 0.200 μB/atom
mean inverse hole mass: 0.02 per electron mass
mean inverse electron mass: 0.54 per electron mass

Polymorph S326, which is taken as one ordered structure:
volume: 25.26 Å³/atom
r²SCAN+rVV10 gap: 2.216 eV
r²SCAN+rVV10 direct gap: 2.274 eV
net moment: 0.200 μB/atom
mean inverse hole mass: 0.03 per electron mass
mean inverse electron mass: 0.54 per electron mass

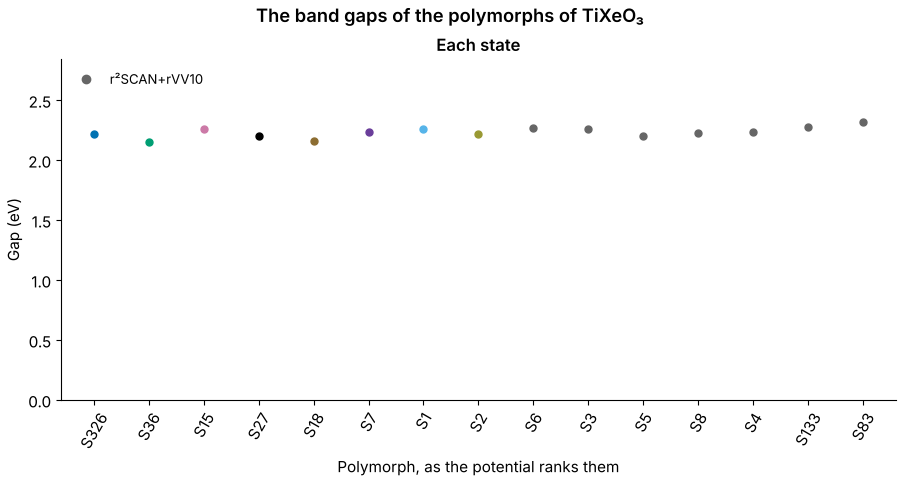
The gaps of each polymorph's states that have DFT; in r²SCAN+rVV10 S326 has 2.22 eV.

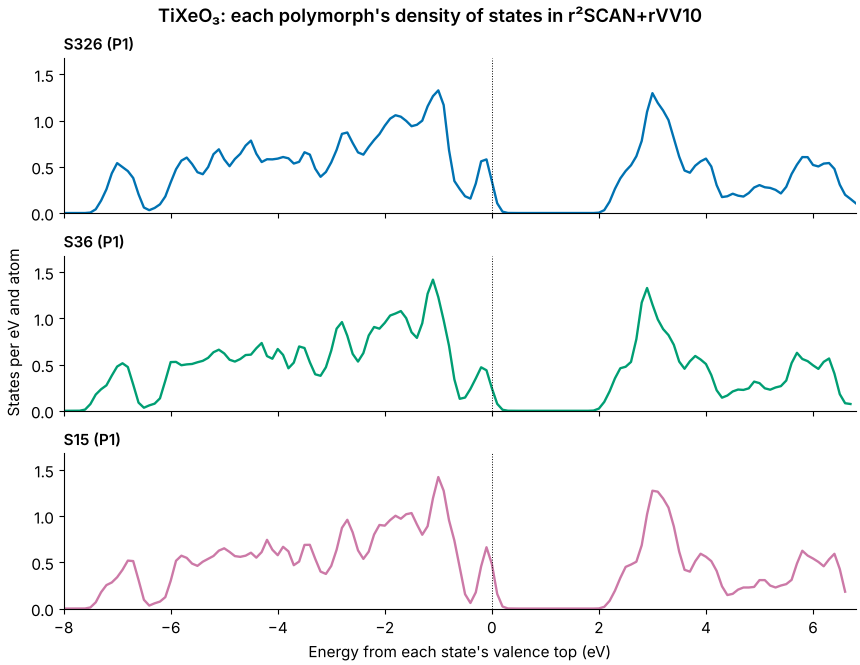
The density of states of S326, S36 and S15, the lowest 3 polymorphs in the potential at 300 K that have DFT. Each state's valence top is put at 0, and each is smeared by 0.1 eV.
